# Inelastic neutron scattering: Rb2Sr2AsN, polymorph F1

The nominal charges in Rb2Sr2AsN are Rb +1, Sr +2, As -3 and N -3.

The phonons here are calculated in the learned interatomic potential that was used for the structure search.

A neutron that creates a phonon loses that phonon's energy, so the scattering at each momentum transfer Q maps the spectrum. For one mode of angular frequency ω and eigenvector e, the strength is |Σ b·exp(−Q·U·Q/2)·(Q·e)/√m|²·(n + 1)·ħ/(2ω). Σ runs over the primitive cell's N atoms, b is the natural element's coherent scattering length in pymatgen's table, U the atom's mean square displacement, m its mass and n the mode's occupation. The dynamical matrix is taken at Q with the atoms' positions in its phases, so e already holds the phase factor through which the atoms interfere. S(Q, E) is the sum of the strengths in an energy bin, averaged over the directions of Q, and divided by N and by the bin's width. Modes under 0.1 THz are left out.

Polymorph F1's values are those of ordering F1-1 (P-1, 48 atoms) alone. It stands for 100% of the weight at 300 K, which is its own and that of any other orderings that weren't calculated and are assigned to it. It is periodic, so disorder among the sites isn't included.

## Polymorph F1

The phonons are the learned potential's, from a supercell of 1056 atoms. In each of 40 shells of Q, 0.25 1/Å thick, 100 vectors were drawn at random. The table gives S(Q, E) in thousandths of fm² per meV and atom, averaged over ranges of Q in 1/Å. Empty rows are skipped. Below the optical modes the scattering comes from few of the vectors, and is the least sure. Warming fills the low modes, but its thermal factor also weakens every one-phonon line, so the warm spectrum can lie under the cold one at high energies.

| Energy (meV) | 20 K, Q 0 to 2 | 20 K, Q 2 to 4 | 20 K, Q 4 to 6 | 20 K, Q 6 to 8 | 20 K, Q 8 to 10 | 300 K, Q 2 to 10 |
| --- | --- | --- | --- | --- | --- | --- |
| 0.0 to 2.6 | 10.8 | 105.9 | 261.6 | 381.5 | 572.0 | 837.2 |
| 2.6 to 5.2 | 27.4 | 199.1 | 485.6 | 819.3 | 1121.0 | 761.3 |
| 5.2 to 7.8 | 13.1 | 109.5 | 267.0 | 454.2 | 659.4 | 363.4 |
| 7.8 to 10.4 | 7.5 | 58.1 | 142.3 | 258.9 | 377.5 | 207.7 |
| 10.4 to 13.1 | 5.3 | 39.3 | 103.3 | 181.3 | 261.8 | 151.6 |
| 13.1 to 15.7 | 4.0 | 33.9 | 90.8 | 160.2 | 230.2 | 127.6 |
| 15.7 to 18.3 | 3.4 | 24.0 | 61.1 | 109.1 | 155.0 | 75.9 |
| 18.3 to 20.9 | 2.9 | 16.7 | 44.2 | 77.9 | 112.6 | 51.5 |
| 20.9 to 23.5 | 2.3 | 12.1 | 30.7 | 54.1 | 78.8 | 34.4 |
| 23.5 to 26.1 | 0.9 | 5.3 | 11.1 | 18.0 | 22.9 | 11.4 |
| 26.1 to 28.7 | 4.3 | 19.7 | 38.1 | 68.1 | 91.4 | 43.3 |
| 28.7 to 31.3 | 2.5 | 11.0 | 20.7 | 37.2 | 52.4 | 19.8 |
| 31.3 to 33.9 | 3.2 | 16.7 | 48.4 | 88.1 | 119.5 | 44.7 |
| 33.9 to 36.5 | 1.2 | 7.0 | 22.3 | 41.1 | 46.9 | 18.9 |
| 36.5 to 39.2 | 2.0 | 15.0 | 37.9 | 58.9 | 100.2 | 33.7 |
| 39.2 to 41.8 | 2.1 | 20.7 | 62.8 | 96.3 | 140.6 | 52.6 |
| 41.8 to 44.4 | 1.5 | 8.4 | 27.5 | 48.4 | 59.6 | 22.6 |
| 44.4 to 47.0 | 3.9 | 24.0 | 63.4 | 114.1 | 165.5 | 57.7 |
| 47.0 to 49.6 | 3.7 | 22.1 | 55.6 | 103.9 | 134.3 | 49.5 |
| 49.6 to 52.2 | 0.9 | 5.6 | 20.7 | 36.4 | 45.4 | 15.9 |
| 174.9 to 177.5 | 0.2 | 2.5 | 3.9 | 7.0 | 13.1 | 3.5 |
| 180.1 to 182.7 | 0.1 | 1.7 | 2.4 | 4.5 | 9.1 | 2.3 |
| 182.7 to 185.3 | 0.1 | 0.8 | 1.3 | 2.4 | 4.9 | 1.2 |

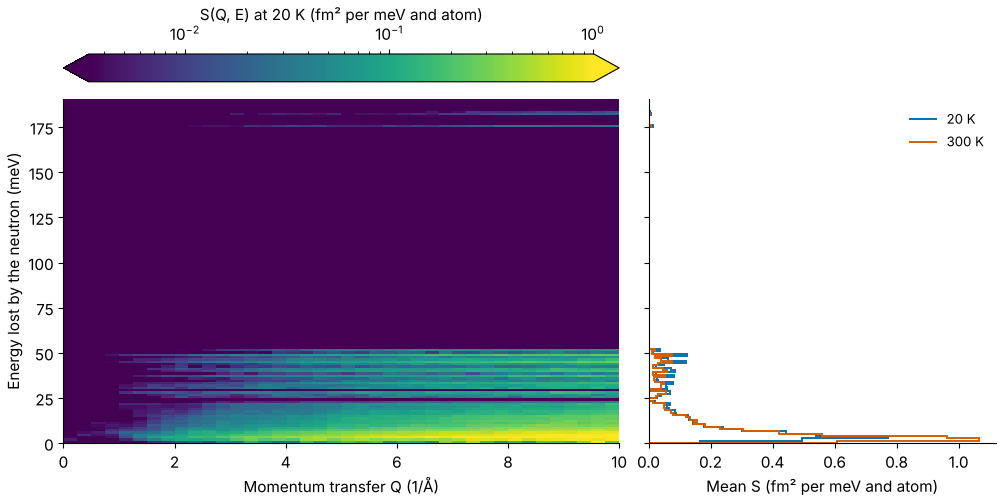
The coherent one-phonon scattering by a powder of F1 at 20 K (left, on a logarithmic scale), and its mean over Q from 2 to 10 1/Å at two temperatures (right). The speckle comes from sampling 100 vectors in each shell of Q.

These are the peaks of the mean spectrum at 20 K. A peak is a bin, 1.31 meV wide, that stands over three combined standard errors above the dip between it and any higher one. The search starts after the first bin that lies wholly above 0.1 THz, and at most the ten highest are listed.

| Energy (meV) | THz | S (fm² per meV and atom) | Standard error of S over ten batches of directions |
| --- | --- | --- | --- |
| 3.3 | 0.79 | 0.7722 | ±0.0077 |
| 21.5 | 5.21 | 0.0682 | ±0.0007 |
| 28.1 | 6.79 | 0.0688 | ±0.0020 |
| 33.3 | 8.05 | 0.0791 | ±0.0007 |
| 37.2 | 8.99 | 0.0834 | ±0.0018 |
| 39.8 | 9.63 | 0.0867 | ±0.0028 |
| 45.0 | 10.89 | 0.1198 | ±0.0018 |
| 48.9 | 11.84 | 0.1232 | ±0.0033 |
| 51.6 | 12.47 | 0.0383 | ±0.0008 |
| 175.6 | 42.45 | 0.0133 | ±0.0006 |

## Limits

As a test, six supercells were drawn from the harmonic phonons' own distribution of displacements, with zero-point motion. This is the rms force that the harmonic constants miss in them, as a share of the whole, at the first of 100, 300 and 600 K where it passes 40%. The test's supercell is smaller than the phonons', and has harmonic constants of its own. A large share need not shift an element's mean frequency much.

| T (K) | All atoms of F1 | N | As | Rb | Sr |
| --- | --- | --- | --- | --- | --- |
| 300 | 34% | 36% | 36% | 43% | 24% |
| 600 | 46% | 47% | 48% | 59% | 38% |

The bars cover the sampling alone. Incoherent scattering, absorption, scattering by several phonons and the modes' widths are left out, as is which Q and E an instrument can reach. In F1 46% of the rms force at 600 K isn't harmonic, so its values at that temperature and above are rough. For Rb in F1 43% of the rms force isn't harmonic at 300 K, so that element's motion is rough from there. No separate long-range electric term is added to the phonons, so the splitting of longitudinal from transverse optical modes is missing at Γ and rough near it.
